# The search for the structures of Zn5SbSe4SCl3

The nominal charges in Zn5SbSe4SCl3 are Zn +2, Sb +3, Se -2, S -2 and Cl -1. A search relaxed 32827 starts, in cells of up to 56 atoms, and found 3254 distinct states, numbered from the lowest. These energies come from a learned interatomic potential, not from DFT, and are for static structures at zero pressure. They are in meV per atom above the lowest state. A structure is given by its space group, its conventional cell in Å and degrees, and one atom of each site, with its Wyckoff position and fractional coordinates. Wave vectors and meshes refer to the primitive cell that was calculated, which isn't always the one printed. An atom's neighbours are those within 1.2 times the distance of its nearest, with each distance scaled by the two atoms' covalent radii, and any within the sum of those radii.

## The course of the search

Of the states, 380 lie within 5 meV/atom of the lowest, 577 within 10, 919 within 25, 1473 within 50 and 2367 within 100. After the first search, 3 more lineages each began from starts of their own, and then all were merged. Before the merger the first search ended at +0.9 meV/atom, and the others at 0.0, +21.5 and +0.2. No start reached the lowest state directly: it came from changing or reordering another. Within 50 meV/atom of it, starts reached 1470 states, 928 of them only once and 135 twice. By the Chao1 estimate about 3163 more in that range were missed.

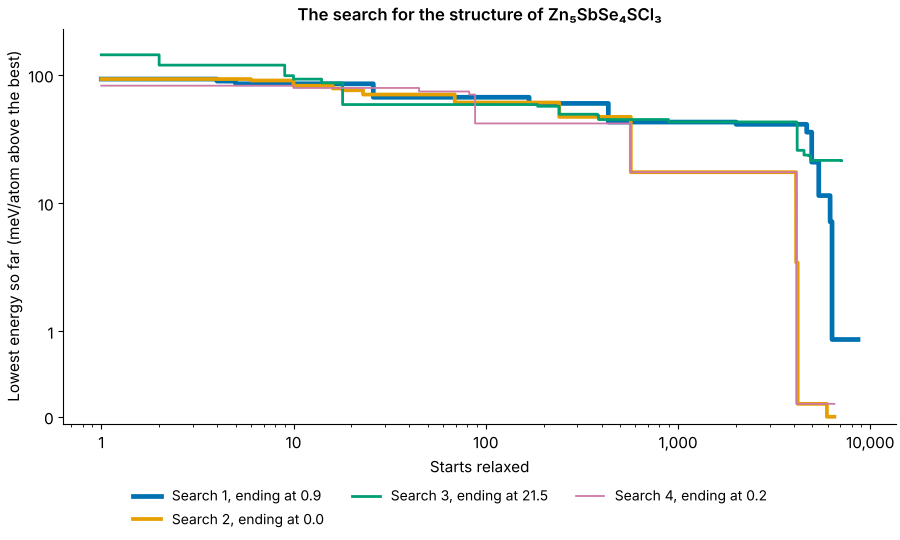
The lowest energy against the number of starts in 4 independent searches, which ended at 0.9, 0.0, 21.5 and 0.2 meV/atom above the lowest state. They were then merged, and 3,960 more starts, not shown, found nothing lower. The energy axis is linear up to 1 meV/atom and logarithmic above.

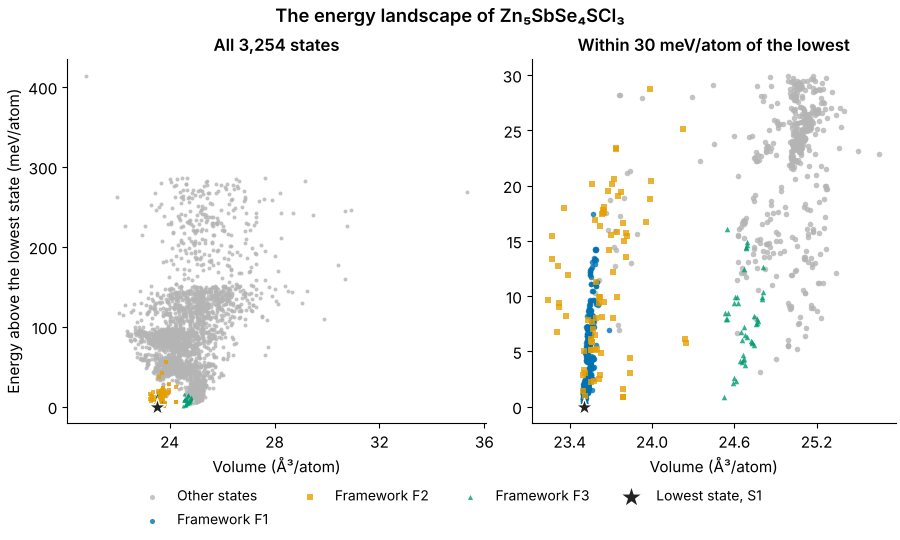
The energy and volume of the 3,254 states that the search relaxed fully, of which 1,092 lie within 30 meV/atom of the lowest. The lowest, S1, has space group P1 and 23.50 Å³/atom. Only the lower starts were followed to the end, so high states are under-counted. A framework's colour marks any state that loosely matches its geometry, in a cell of any size.

## The low-lying structures

S1, with 42 atoms in the cell that was calculated:
P1; a 5.525, b 8.723, c 21.974, α 78.8, β 86.0, γ 71.8
Zn 0.760 0.140 0.640
Zn 0.107 0.593 0.376
Zn 0.577 0.418 0.768
Zn 0.731 0.974 0.987
Zn 0.916 0.870 0.509
Zn 0.412 0.805 0.644
Zn 0.770 0.259 0.376
Zn 0.237 0.073 0.768
Zn 0.398 0.641 0.987
Zn 0.592 0.530 0.512
Zn 0.064 0.473 0.640
Zn 0.439 0.925 0.377
Zn 0.907 0.747 0.764
Zn 0.065 0.307 0.987
Zn 0.240 0.208 0.512
Sb 0.434 0.761 0.211
Sb 0.100 0.427 0.211
Sb 0.767 0.094 0.211
Se 0.027 0.739 0.162
Se 0.188 0.833 0.313
Se 0.410 0.276 0.705
Se 0.248 0.670 0.577
Se 0.762 0.727 0.444
Se 0.693 0.406 0.162
Se 0.855 0.500 0.313
Se 0.429 0.396 0.445
Se 0.361 0.072 0.162
Se 0.521 0.165 0.313
Se 0.580 0.005 0.577
Se 0.095 0.066 0.444
S 0.076 0.942 0.705
S 0.914 0.338 0.577
S 0.743 0.610 0.705
Cl 0.905 0.218 0.825
Cl 0.400 0.168 0.931
Cl 0.230 0.446 0.045
Cl 0.573 0.880 0.824
Cl 0.067 0.834 0.931
Cl 0.897 0.113 0.045
Cl 0.237 0.557 0.824
Cl 0.733 0.500 0.932
Cl 0.563 0.779 0.045
Zn has 4 Se/S/Cl at 2.30–2.48 Å; Sb has 3 Se at 2.62–2.63 Å.
Volume 23.50 Å³/atom. Energy 0.0 meV/atom.
By those neighbours, the Zn polyhedra share corners with one another and form sheets; the Sb polyhedra share corners with one another and form chains. All the bonds between cations and anions together form sheets.

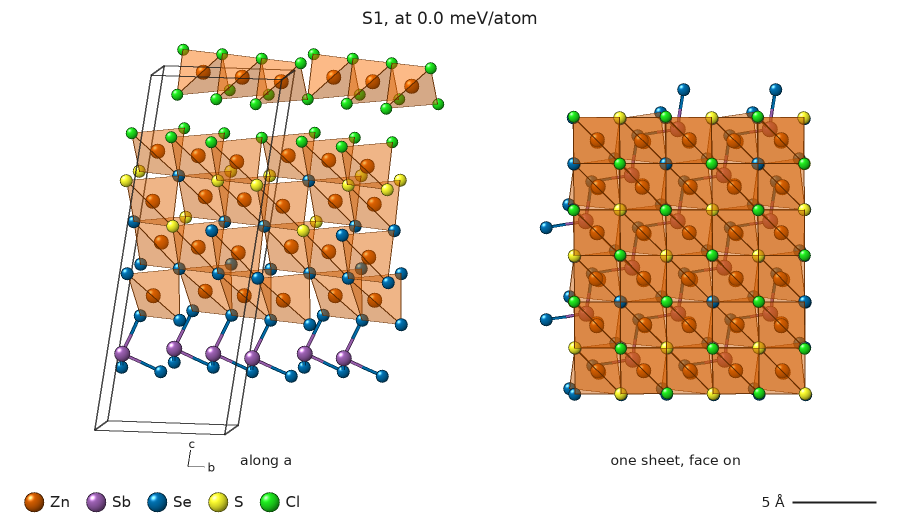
S1, at 0.0 meV/atom, seen along a (left) and as one sheet, face on (right), with its conventional cell outlined. Polyhedra are drawn round Zn.

S2, with 56 atoms in the cell that was calculated:
P1; a 5.525, b 11.050, c 21.635, α 86.8, β 86.8, γ 89.7
Zn 0.905 0.706 0.645
Zn 0.955 0.731 0.377
Zn 0.374 0.197 0.768
Zn 0.833 0.669 0.988
Zn 0.431 0.216 0.513
Zn 0.410 0.456 0.645
Zn 0.453 0.478 0.377
Zn 0.887 0.938 0.768
Zn 0.333 0.419 0.988
Zn 0.944 0.976 0.513
Zn 0.924 0.206 0.641
Zn 0.953 0.230 0.377
Zn 0.383 0.693 0.765
Zn 0.833 0.169 0.988
Zn 0.439 0.721 0.511
Zn 0.393 0.957 0.641
Zn 0.455 0.980 0.377
Zn 0.880 0.443 0.765
Zn 0.333 0.919 0.988
Zn 0.937 0.471 0.511
Sb 0.125 0.565 0.212
Sb 0.625 0.315 0.211
Sb 0.125 0.065 0.212
Sb 0.625 0.815 0.212
Se 0.067 0.786 0.163
Se 0.283 0.144 0.314
Se 0.195 0.348 0.445
Se 0.568 0.036 0.163
Se 0.784 0.895 0.313
Se 0.673 0.840 0.578
Se 0.695 0.600 0.444
Se 0.067 0.286 0.163
Se 0.284 0.644 0.314
Se 0.173 0.589 0.578
Se 0.194 0.851 0.445
Se 0.567 0.536 0.163
Se 0.783 0.394 0.313
Se 0.644 0.074 0.705
Se 0.673 0.337 0.578
Se 0.695 0.099 0.445
S 0.144 0.325 0.705
S 0.173 0.089 0.577
S 0.644 0.574 0.705
S 0.144 0.823 0.705
Cl 0.119 0.562 0.823
Cl 0.095 0.800 0.932
Cl 0.069 0.537 0.046
Cl 0.617 0.315 0.825
Cl 0.595 0.050 0.932
Cl 0.569 0.287 0.045
Cl 0.118 0.061 0.826
Cl 0.094 0.301 0.932
Cl 0.069 0.037 0.045
Cl 0.620 0.808 0.825
Cl 0.595 0.550 0.932
Cl 0.570 0.788 0.045
Zn has 4 Se/S/Cl at 2.30–2.48 Å; Sb has 3 Se at 2.62–2.63 Å.
Volume 23.51 Å³/atom. Energy 0.0 meV/atom.
By those neighbours, the Zn polyhedra share corners with one another and form sheets; the Sb polyhedra share corners with one another and form chains. All the bonds between cations and anions together form sheets.

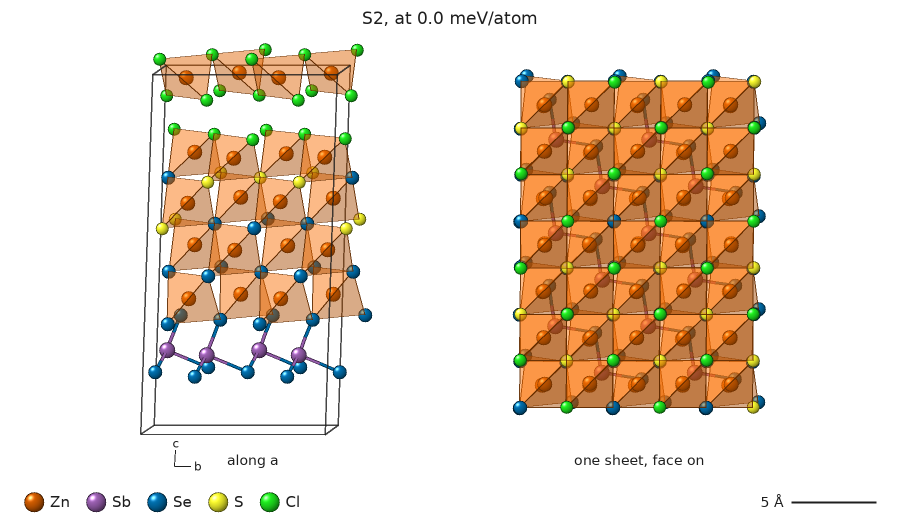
S2, at 0.0 meV/atom, seen along a (left) and as one sheet, face on (right), with its conventional cell outlined. Polyhedra are drawn round Zn.

S3, with 56 atoms in the cell that was calculated:
P1; a 5.526, b 11.051, c 21.626, α 86.8, β 86.8, γ 89.7
Zn 0.897 0.203 0.643
Zn 0.954 0.230 0.376
Zn 0.388 0.189 0.768
Zn 0.833 0.168 0.987
Zn 0.437 0.222 0.510
Zn 0.407 0.464 0.640
Zn 0.457 0.480 0.376
Zn 0.869 0.447 0.768
Zn 0.332 0.418 0.987
Zn 0.948 0.475 0.512
Zn 0.915 0.703 0.642
Zn 0.951 0.729 0.376
Zn 0.380 0.694 0.764
Zn 0.833 0.668 0.987
Zn 0.428 0.717 0.512
Zn 0.407 0.955 0.644
Zn 0.454 0.978 0.376
Zn 0.883 0.940 0.764
Zn 0.332 0.918 0.987
Zn 0.936 0.970 0.510
Sb 0.124 0.064 0.211
Sb 0.624 0.314 0.211
Sb 0.125 0.564 0.211
Sb 0.624 0.814 0.211
Se 0.067 0.285 0.162
Se 0.283 0.144 0.313
Se 0.143 0.326 0.705
Se 0.172 0.088 0.577
Se 0.194 0.352 0.444
Se 0.567 0.536 0.162
Se 0.784 0.394 0.312
Se 0.673 0.341 0.576
Se 0.695 0.599 0.445
Se 0.067 0.786 0.162
Se 0.282 0.644 0.313
Se 0.194 0.848 0.444
Se 0.567 0.036 0.162
Se 0.783 0.894 0.313
Se 0.672 0.836 0.577
Se 0.694 0.100 0.444
S 0.643 0.577 0.704
S 0.144 0.823 0.704
S 0.172 0.590 0.577
S 0.643 0.071 0.706
Cl 0.119 0.057 0.824
Cl 0.094 0.299 0.931
Cl 0.069 0.037 0.044
Cl 0.616 0.311 0.826
Cl 0.594 0.550 0.931
Cl 0.569 0.286 0.044
Cl 0.115 0.565 0.824
Cl 0.095 0.799 0.931
Cl 0.068 0.536 0.044
Cl 0.618 0.811 0.823
Cl 0.595 0.049 0.931
Cl 0.569 0.786 0.045
Zn has 4 Se/S/Cl at 2.30–2.49 Å; Sb has 3 Se at 2.62–2.63 Å.
Volume 23.51 Å³/atom. Energy +0.1 meV/atom.
By those neighbours, the Zn polyhedra share corners with one another and form sheets; the Sb polyhedra share corners with one another and form chains. All the bonds between cations and anions together form sheets.

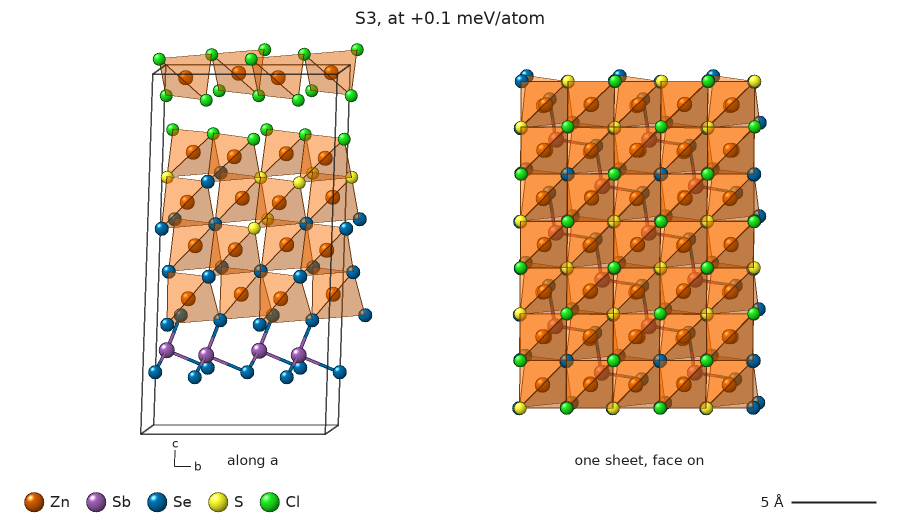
S3, at +0.1 meV/atom, seen along a (left) and as one sheet, face on (right), with its conventional cell outlined. Polyhedra are drawn round Zn.

S4, with 56 atoms in the cell that was calculated:
P1; a 5.525, b 11.050, c 21.625, α 86.8, β 86.8, γ 89.7
Zn 0.890 0.207 0.640
Zn 0.956 0.231 0.377
Zn 0.388 0.188 0.767
Zn 0.833 0.168 0.988
Zn 0.445 0.226 0.512
Zn 0.409 0.457 0.636
Zn 0.454 0.480 0.377
Zn 0.879 0.443 0.770
Zn 0.333 0.418 0.987
Zn 0.937 0.471 0.514
Zn 0.925 0.706 0.640
Zn 0.952 0.728 0.377
Zn 0.372 0.698 0.767
Zn 0.833 0.668 0.988
Zn 0.429 0.717 0.512
Zn 0.407 0.956 0.643
Zn 0.455 0.980 0.376
Zn 0.881 0.943 0.763
Zn 0.333 0.918 0.988
Zn 0.938 0.972 0.509
Sb 0.125 0.065 0.211
Sb 0.625 0.315 0.211
Sb 0.125 0.564 0.211
Sb 0.624 0.814 0.211
Se 0.067 0.286 0.162
Se 0.284 0.144 0.313
Se 0.144 0.324 0.704
Se 0.172 0.091 0.576
Se 0.194 0.351 0.446
Se 0.567 0.536 0.162
Se 0.783 0.395 0.313
Se 0.644 0.576 0.704
Se 0.695 0.598 0.446
Se 0.067 0.786 0.163
Se 0.282 0.644 0.313
Se 0.195 0.848 0.444
Se 0.567 0.036 0.163
Se 0.784 0.893 0.313
Se 0.672 0.837 0.576
Se 0.694 0.102 0.444
S 0.673 0.341 0.576
S 0.144 0.826 0.704
S 0.172 0.587 0.576
S 0.644 0.074 0.704
Cl 0.119 0.058 0.824
Cl 0.095 0.299 0.932
Cl 0.069 0.037 0.046
Cl 0.619 0.307 0.826
Cl 0.595 0.550 0.932
Cl 0.569 0.287 0.045
Cl 0.116 0.565 0.826
Cl 0.094 0.800 0.932
Cl 0.069 0.536 0.045
Cl 0.616 0.816 0.824
Cl 0.595 0.049 0.932
Cl 0.569 0.786 0.046
Zn has 4 Se/S/Cl at 2.30–2.49 Å; Sb has 3 Se at 2.62–2.63 Å.
Volume 23.50 Å³/atom. Energy +0.1 meV/atom.
By those neighbours, the Zn polyhedra share corners with one another and form sheets; the Sb polyhedra share corners with one another and form chains. All the bonds between cations and anions together form sheets.

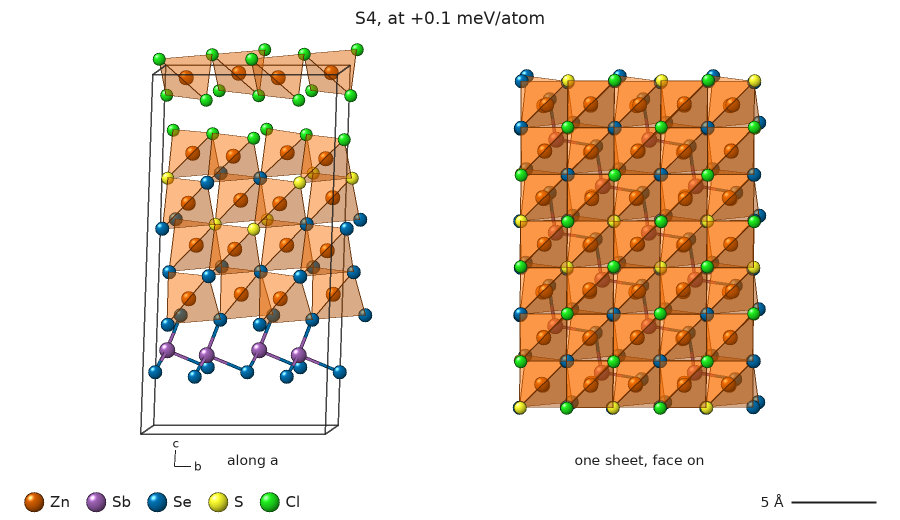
S4, at +0.1 meV/atom, seen along a (left) and as one sheet, face on (right), with its conventional cell outlined. Polyhedra are drawn round Zn.

S5, with 56 atoms in the cell that was calculated:
P1; a 5.525, b 11.050, c 21.633, α 86.8, β 86.8, γ 89.7
Zn 0.915 0.702 0.642
Zn 0.953 0.730 0.376
Zn 0.371 0.199 0.768
Zn 0.832 0.669 0.988
Zn 0.441 0.223 0.510
Zn 0.401 0.461 0.642
Zn 0.457 0.480 0.376
Zn 0.890 0.937 0.768
Zn 0.332 0.419 0.988
Zn 0.935 0.971 0.510
Zn 0.914 0.211 0.643
Zn 0.957 0.231 0.376
Zn 0.385 0.691 0.765
Zn 0.832 0.169 0.987
Zn 0.429 0.716 0.513
Zn 0.401 0.952 0.643
Zn 0.453 0.979 0.376
Zn 0.877 0.445 0.765
Zn 0.333 0.919 0.987
Zn 0.947 0.477 0.513
Sb 0.126 0.565 0.211
Sb 0.626 0.315 0.211
Sb 0.125 0.065 0.211
Sb 0.625 0.815 0.211
Se 0.068 0.787 0.162
Se 0.285 0.144 0.313
Se 0.173 0.089 0.577
Se 0.195 0.352 0.445
Se 0.568 0.037 0.162
Se 0.783 0.895 0.313
Se 0.673 0.835 0.577
Se 0.695 0.600 0.445
Se 0.068 0.286 0.162
Se 0.283 0.645 0.313
Se 0.195 0.848 0.445
Se 0.568 0.537 0.162
Se 0.785 0.395 0.313
Se 0.644 0.074 0.707
Se 0.673 0.343 0.577
Se 0.695 0.100 0.443
S 0.144 0.329 0.705
S 0.644 0.575 0.704
S 0.145 0.820 0.705
S 0.173 0.589 0.578
Cl 0.118 0.562 0.823
Cl 0.095 0.799 0.932
Cl 0.069 0.537 0.045
Cl 0.615 0.316 0.825
Cl 0.595 0.050 0.931
Cl 0.569 0.286 0.045
Cl 0.118 0.062 0.826
Cl 0.094 0.300 0.932
Cl 0.069 0.037 0.045
Cl 0.621 0.807 0.825
Cl 0.594 0.550 0.932
Cl 0.570 0.788 0.045
Zn has 4 Se/S/Cl at 2.30–2.49 Å; Sb has 3 Se at 2.62–2.63 Å.
Volume 23.51 Å³/atom. Energy +0.1 meV/atom.
By those neighbours, the Zn polyhedra share corners with one another and form sheets; the Sb polyhedra share corners with one another and form chains. All the bonds between cations and anions together form sheets.

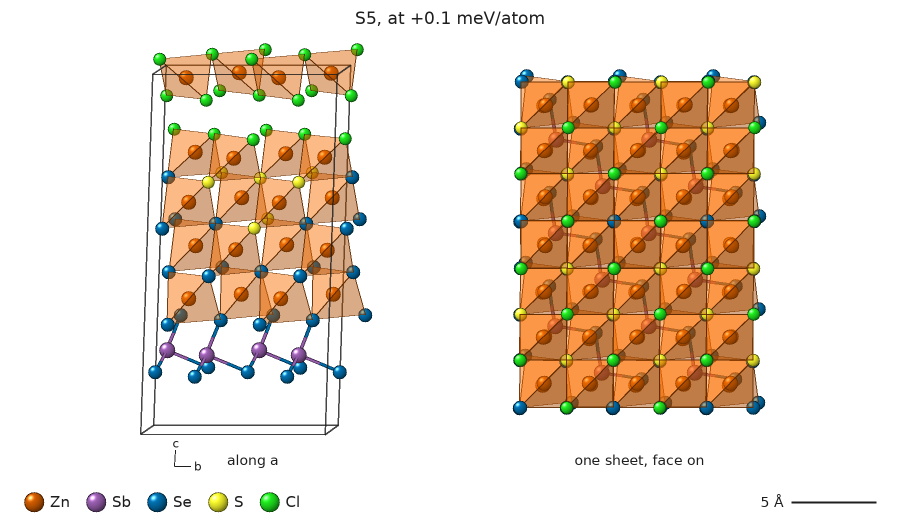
S5, at +0.1 meV/atom, seen along a (left) and as one sheet, face on (right), with its conventional cell outlined. Polyhedra are drawn round Zn.

S6, with 56 atoms in the cell that was calculated:
P1; a 5.525, b 11.049, c 21.631, α 86.8, β 86.8, γ 89.7
Zn 0.898 0.202 0.641
Zn 0.944 0.224 0.378
Zn 0.390 0.186 0.767
Zn 0.832 0.167 0.988
Zn 0.444 0.217 0.507
Zn 0.400 0.459 0.637
Zn 0.455 0.477 0.376
Zn 0.876 0.442 0.770
Zn 0.332 0.417 0.988
Zn 0.946 0.474 0.511
Zn 0.923 0.707 0.639
Zn 0.954 0.729 0.376
Zn 0.371 0.697 0.767
Zn 0.832 0.667 0.988
Zn 0.429 0.717 0.511
Zn 0.405 0.954 0.643
Zn 0.462 0.983 0.378
Zn 0.879 0.941 0.764
Zn 0.332 0.917 0.989
Zn 0.928 0.974 0.507
Sb 0.124 0.063 0.212
Sb 0.623 0.313 0.212
Sb 0.124 0.563 0.211
Sb 0.623 0.814 0.212
Se 0.066 0.284 0.163
Se 0.279 0.144 0.315
Se 0.143 0.322 0.705
Se 0.172 0.087 0.575
Se 0.193 0.348 0.444
Se 0.566 0.534 0.163
Se 0.784 0.390 0.314
Se 0.643 0.576 0.704
Se 0.672 0.338 0.574
Se 0.695 0.599 0.444
Se 0.066 0.785 0.163
Se 0.283 0.643 0.313
Se 0.196 0.851 0.443
Se 0.566 0.035 0.163
Se 0.784 0.894 0.313
Se 0.672 0.838 0.575
S 0.142 0.825 0.704
S 0.172 0.589 0.575
S 0.643 0.071 0.704
S 0.694 0.099 0.443
Cl 0.119 0.056 0.824
Cl 0.094 0.298 0.932
Cl 0.068 0.036 0.046
Cl 0.618 0.306 0.827
Cl 0.593 0.549 0.932
Cl 0.569 0.286 0.045
Cl 0.114 0.564 0.826
Cl 0.093 0.799 0.932
Cl 0.068 0.535 0.045
Cl 0.615 0.814 0.824
Cl 0.594 0.048 0.932
Cl 0.568 0.785 0.046
Zn has 4 Se/S/Cl at 2.30–2.49 Å; Sb has 3 Se at 2.61–2.64 Å.
Volume 23.51 Å³/atom. Energy +0.1 meV/atom.
By those neighbours, the Zn polyhedra share corners with one another and form sheets; the Sb polyhedra share corners with one another and form chains. All the bonds between cations and anions together form sheets.

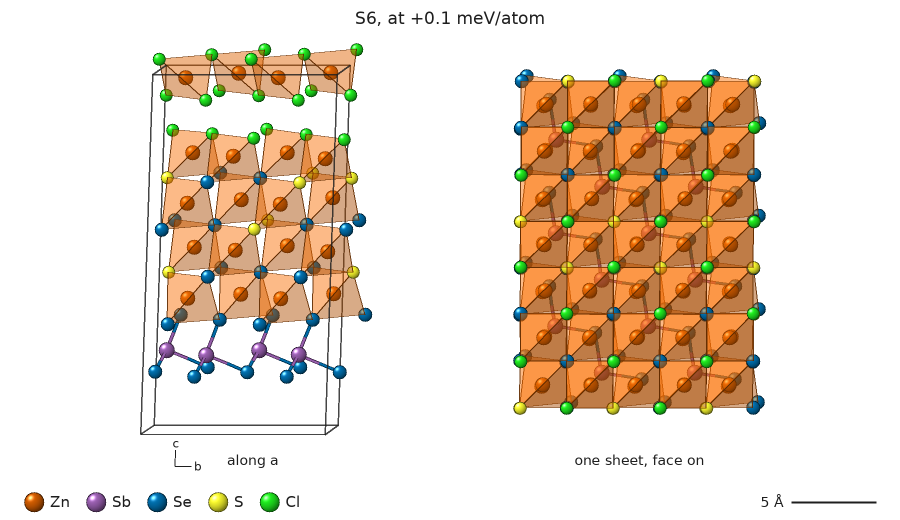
S6, at +0.1 meV/atom, seen along a (left) and as one sheet, face on (right), with its conventional cell outlined. Polyhedra are drawn round Zn.

S7, with 14 atoms in the cell that was calculated:
Pm; a 3.917, b 3.897, c 21.632, α 90.0, β 94.6, γ 90.0
Zn 1b 0.315 0.500 0.355
Zn 1b 0.409 0.500 0.624
Zn 1a 0.762 0.000 0.235
Zn 1b 0.164 0.500 0.013
Zn 1a 0.876 0.000 0.489
Sb 1a 0.250 0.000 0.790
Se 1b 0.635 0.500 0.839
Se 1a 0.568 0.000 0.688
Se 1a 0.346 0.000 0.422
Se 1b 0.890 0.500 0.556
S 1b 0.788 0.500 0.294
Cl 1a 0.236 0.000 0.176
Cl 1b 0.689 0.500 0.069
Cl 1a 0.138 0.000 0.956
Zn has 4 Se/S/Cl at 2.30–2.48 Å; Sb has 3 Se at 2.62–2.63 Å.
Volume 23.51 Å³/atom. Energy +0.2 meV/atom.
By those neighbours, the Zn polyhedra share corners with one another and form sheets; the Sb polyhedra share corners with one another and form chains. All the bonds between cations and anions together form sheets.

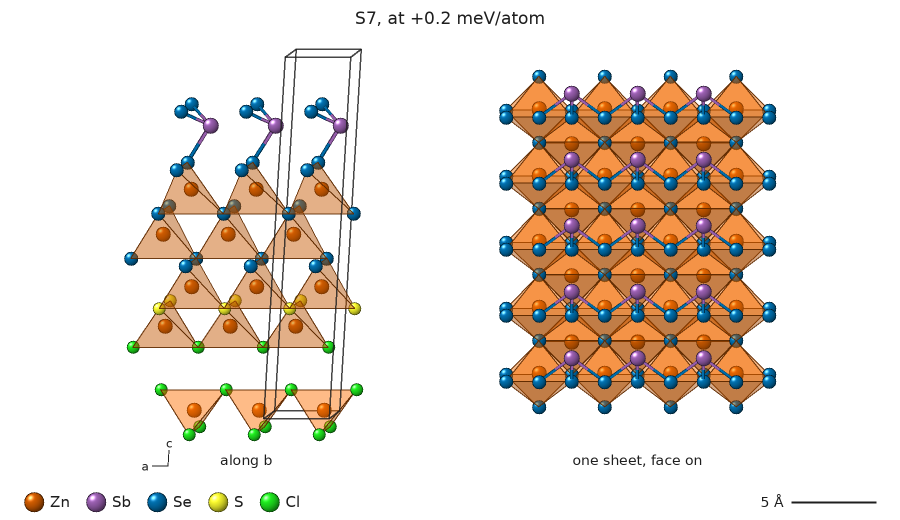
S7, at +0.2 meV/atom, seen along b (left) and as one sheet, face on (right), with its conventional cell outlined. Polyhedra are drawn round Zn.

S8, with 42 atoms in the cell that was calculated:
P1; a 5.526, b 8.726, c 21.652, α 92.6, β 94.2, γ 108.2
Zn 0.026 0.019 0.357
Zn 0.148 0.072 0.623
Zn 0.482 0.992 0.235
Zn 0.901 0.949 0.012
Zn 0.589 0.043 0.488
Zn 0.693 0.338 0.359
Zn 0.810 0.405 0.624
Zn 0.157 0.319 0.232
Zn 0.568 0.282 0.012
Zn 0.231 0.365 0.487
Zn 0.374 0.686 0.357
Zn 0.480 0.738 0.623
Zn 0.811 0.663 0.232
Zn 0.234 0.615 0.012
Zn 0.914 0.705 0.490
Sb 0.195 0.346 0.789
Sb 0.863 0.680 0.789
Sb 0.529 0.013 0.789
Se 0.139 0.068 0.837
Se 0.917 0.206 0.686
Se 0.781 0.890 0.555
Se 0.805 0.401 0.838
Se 0.582 0.541 0.687
Se 0.553 0.524 0.423
Se 0.446 0.223 0.555
Se 0.472 0.735 0.838
Se 0.249 0.873 0.687
Se 0.006 0.501 0.294
Se 0.223 0.863 0.423
Se 0.113 0.553 0.556
S 0.676 0.840 0.295
S 0.887 0.191 0.422
S 0.339 0.167 0.295
Cl 0.795 0.143 0.175
Cl 0.589 0.793 0.068
Cl 0.380 0.438 0.955
Cl 0.462 0.481 0.174
Cl 0.256 0.126 0.068
Cl 0.047 0.772 0.955
Cl 0.129 0.817 0.175
Cl 0.922 0.460 0.068
Cl 0.714 0.105 0.955
Zn has 4 Se/S/Cl at 2.30–2.48 Å; Sb has 3 Se at 2.62–2.63 Å.
Volume 23.50 Å³/atom. Energy +0.2 meV/atom.
By those neighbours, the Zn polyhedra share corners with one another and form sheets; the Sb polyhedra share corners with one another and form chains. All the bonds between cations and anions together form sheets.

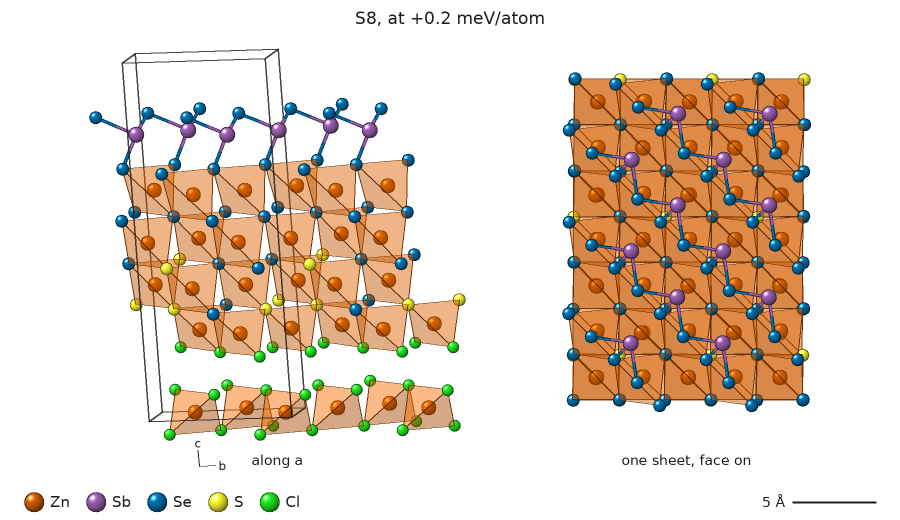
S8, at +0.2 meV/atom, seen along a (left) and as one sheet, face on (right), with its conventional cell outlined. Polyhedra are drawn round Zn.

S9, with 56 atoms in the cell that was calculated:
P1; a 5.525, b 11.050, c 21.625, α 86.8, β 86.8, γ 89.7
Zn 0.815 0.242 0.641
Zn 0.375 0.522 0.376
Zn 0.308 0.228 0.767
Zn 0.250 0.459 0.988
Zn 0.355 0.262 0.509
Zn 0.317 0.502 0.637
Zn 0.878 0.776 0.378
Zn 0.795 0.482 0.770
Zn 0.750 0.709 0.988
Zn 0.862 0.517 0.511
Zn 0.840 0.747 0.639
Zn 0.361 0.014 0.378
Zn 0.289 0.739 0.767
Zn 0.250 0.959 0.989
Zn 0.341 0.762 0.509
Zn 0.327 0.996 0.643
Zn 0.870 0.270 0.375
Zn 0.800 0.982 0.764
Zn 0.750 0.209 0.988
Zn 0.861 0.007 0.507
Sb 0.541 0.355 0.211
Sb 0.041 0.606 0.212
Sb 0.542 0.855 0.212
Sb 0.041 0.105 0.212
Se 0.484 0.577 0.163
Se 0.701 0.435 0.313
Se 0.062 0.364 0.705
Se 0.090 0.127 0.575
Se 0.614 0.644 0.444
Se 0.984 0.827 0.163
Se 0.201 0.687 0.314
Se 0.561 0.617 0.704
Se 0.590 0.381 0.575
Se 0.483 0.076 0.163
Se 0.696 0.936 0.314
Se 0.612 0.138 0.443
Se 0.984 0.327 0.163
Se 0.201 0.182 0.314
Se 0.589 0.878 0.575
Se 0.111 0.392 0.443
S 0.112 0.889 0.444
S 0.061 0.866 0.703
S 0.090 0.632 0.574
S 0.562 0.112 0.704
Cl 0.038 0.098 0.824
Cl 0.013 0.340 0.932
Cl 0.487 0.327 0.045
Cl 0.536 0.347 0.827
Cl 0.512 0.591 0.932
Cl 0.986 0.577 0.046
Cl 0.033 0.605 0.826
Cl 0.012 0.840 0.932
Cl 0.486 0.827 0.046
Cl 0.534 0.855 0.824
Cl 0.513 0.089 0.932
Cl 0.987 0.077 0.046
Zn has 4 Se/S/Cl at 2.30–2.49 Å; Sb has 3 Se at 2.61–2.64 Å.
Volume 23.50 Å³/atom. Energy +0.2 meV/atom.
By those neighbours, the Zn polyhedra share corners with one another and form sheets; the Sb polyhedra share corners with one another and form chains. All the bonds between cations and anions together form sheets.

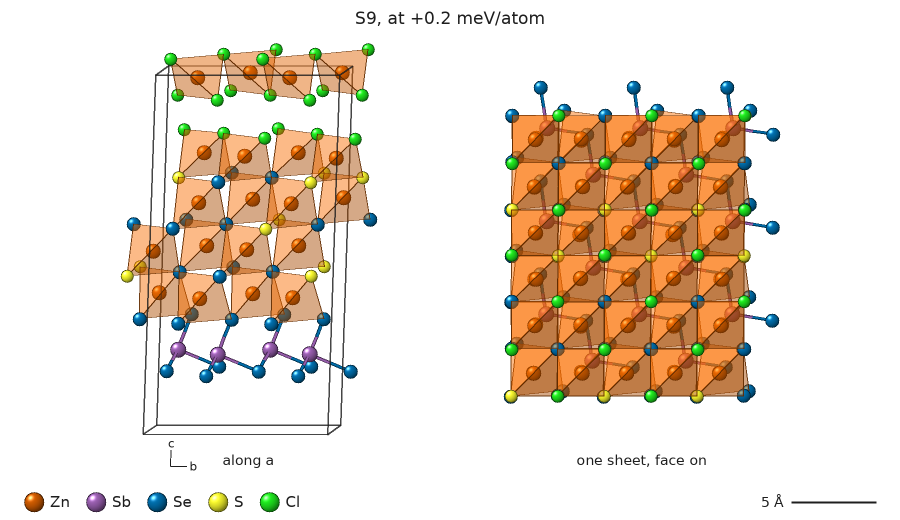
S9, at +0.2 meV/atom, seen along a (left) and as one sheet, face on (right), with its conventional cell outlined. Polyhedra are drawn round Zn.

S10, with 56 atoms in the cell that was calculated:
P1; a 5.525, b 11.052, c 21.627, α 86.8, β 86.8, γ 89.7
Zn 0.918 0.710 0.642
Zn 0.947 0.724 0.378
Zn 0.373 0.696 0.768
Zn 0.834 0.668 0.987
Zn 0.449 0.716 0.507
Zn 0.409 0.955 0.643
Zn 0.454 0.977 0.375
Zn 0.880 0.944 0.765
Zn 0.334 0.918 0.988
Zn 0.940 0.971 0.509
Zn 0.907 0.206 0.643
Zn 0.958 0.230 0.375
Zn 0.384 0.191 0.765
Zn 0.834 0.168 0.988
Zn 0.438 0.221 0.509
Zn 0.398 0.451 0.642
Zn 0.464 0.484 0.377
Zn 0.889 0.437 0.768
Zn 0.334 0.418 0.987
Zn 0.929 0.475 0.507
Sb 0.126 0.564 0.211
Sb 0.625 0.813 0.211
Sb 0.125 0.064 0.211
Sb 0.625 0.314 0.211
Se 0.068 0.784 0.162
Se 0.281 0.644 0.314
Se 0.174 0.588 0.575
Se 0.196 0.846 0.443
Se 0.568 0.535 0.162
Se 0.785 0.890 0.313
Se 0.644 0.574 0.706
Se 0.673 0.838 0.576
Se 0.068 0.285 0.162
Se 0.285 0.143 0.312
Se 0.174 0.088 0.577
Se 0.197 0.353 0.443
Se 0.568 0.035 0.162
Se 0.786 0.395 0.313
Se 0.674 0.338 0.576
Se 0.696 0.099 0.443
S 0.145 0.826 0.705
S 0.696 0.599 0.443
S 0.144 0.321 0.706
S 0.645 0.074 0.704
Cl 0.118 0.561 0.826
Cl 0.095 0.800 0.931
Cl 0.070 0.536 0.045
Cl 0.617 0.815 0.825
Cl 0.596 0.549 0.931
Cl 0.570 0.786 0.045
Cl 0.119 0.061 0.823
Cl 0.096 0.298 0.932
Cl 0.070 0.036 0.045
Cl 0.621 0.306 0.825
Cl 0.596 0.049 0.932
Cl 0.571 0.287 0.045
Zn has 4 Se/S/Cl at 2.30–2.49 Å; Sb has 3 Se at 2.61–2.64 Å.
Volume 23.51 Å³/atom. Energy +0.2 meV/atom.
By those neighbours, the Zn polyhedra share corners with one another and form sheets; the Sb polyhedra share corners with one another and form chains. All the bonds between cations and anions together form sheets.

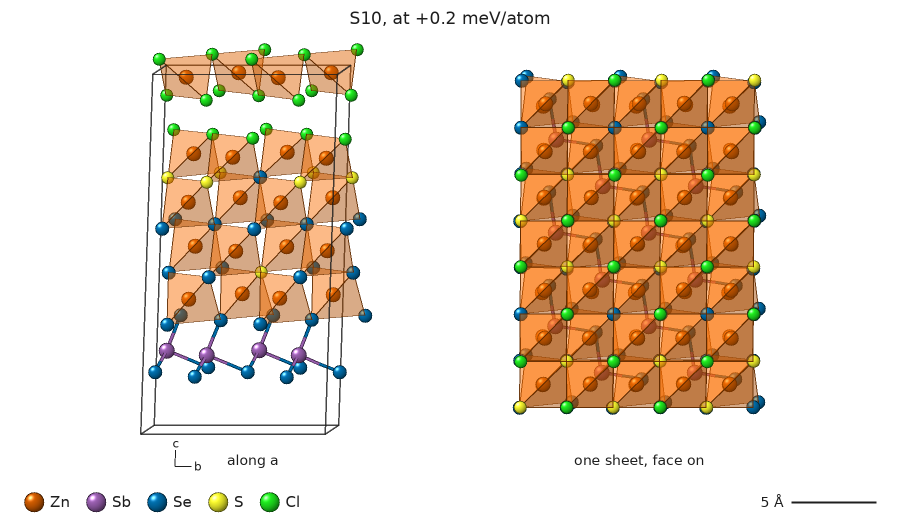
S10, at +0.2 meV/atom, seen along a (left) and as one sheet, face on (right), with its conventional cell outlined. Polyhedra are drawn round Zn.

S11, with 56 atoms in the cell that was calculated:
P1; a 5.526, b 11.051, c 21.631, α 86.8, β 86.8, γ 89.7
Zn 0.908 0.204 0.644
Zn 0.945 0.223 0.378
Zn 0.383 0.189 0.766
Zn 0.832 0.167 0.988
Zn 0.446 0.215 0.508
Zn 0.400 0.450 0.642
Zn 0.453 0.476 0.376
Zn 0.888 0.436 0.769
Zn 0.332 0.417 0.988
Zn 0.937 0.469 0.510
Zn 0.915 0.709 0.643
Zn 0.958 0.730 0.376
Zn 0.371 0.695 0.769
Zn 0.832 0.667 0.988
Zn 0.439 0.721 0.510
Zn 0.406 0.955 0.644
Zn 0.463 0.983 0.378
Zn 0.878 0.943 0.766
Zn 0.332 0.917 0.988
Zn 0.930 0.975 0.508
Sb 0.125 0.063 0.212
Sb 0.624 0.313 0.212
Sb 0.124 0.563 0.211
Sb 0.624 0.814 0.212
Se 0.067 0.284 0.163
Se 0.280 0.144 0.314
Se 0.172 0.087 0.576
Se 0.195 0.345 0.444
Se 0.567 0.534 0.163
Se 0.784 0.390 0.314
Se 0.643 0.572 0.706
Se 0.672 0.334 0.576
Se 0.695 0.598 0.443
Se 0.067 0.784 0.163
Se 0.284 0.642 0.313
Se 0.173 0.587 0.576
Se 0.197 0.852 0.444
Se 0.567 0.035 0.163
Se 0.785 0.894 0.314
Se 0.673 0.840 0.576
S 0.144 0.320 0.706
S 0.143 0.825 0.706
S 0.644 0.073 0.705
S 0.696 0.099 0.444
Cl 0.118 0.060 0.824
Cl 0.095 0.297 0.932
Cl 0.068 0.035 0.046
Cl 0.620 0.306 0.825
Cl 0.594 0.548 0.932
Cl 0.569 0.286 0.046
Cl 0.117 0.559 0.827
Cl 0.093 0.798 0.932
Cl 0.068 0.535 0.045
Cl 0.615 0.813 0.825
Cl 0.594 0.048 0.932
Cl 0.568 0.785 0.046
Zn has 4 Se/S/Cl at 2.30–2.49 Å; Sb has 3 Se at 2.61–2.64 Å.
Volume 23.51 Å³/atom. Energy +0.2 meV/atom.
By those neighbours, the Zn polyhedra share corners with one another and form sheets; the Sb polyhedra share corners with one another and form chains. All the bonds between cations and anions together form sheets.

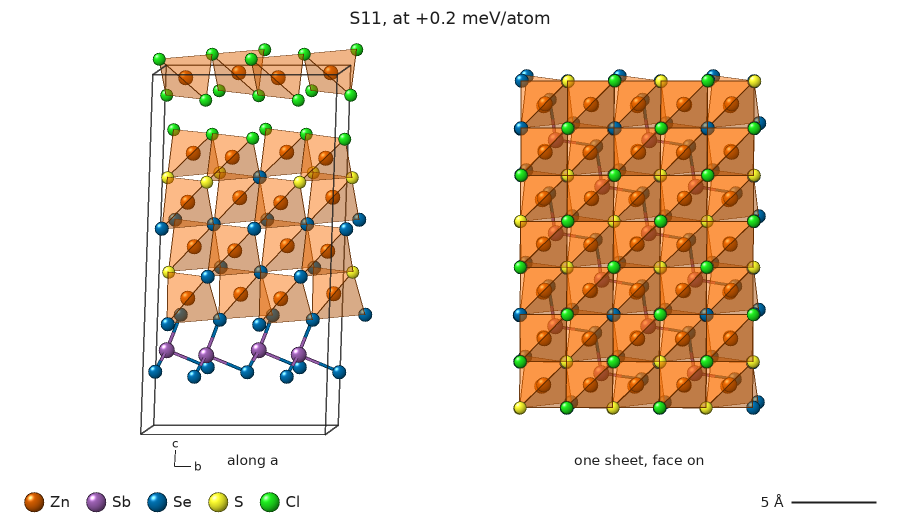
S11, at +0.2 meV/atom, seen along a (left) and as one sheet, face on (right), with its conventional cell outlined. Polyhedra are drawn round Zn.

S12, with 56 atoms in the cell that was calculated:
P1; a 5.525, b 11.050, c 21.632, α 86.8, β 86.8, γ 89.7
Zn 0.817 0.243 0.641
Zn 0.374 0.522 0.376
Zn 0.309 0.227 0.766
Zn 0.249 0.460 0.987
Zn 0.353 0.262 0.509
Zn 0.316 0.503 0.638
Zn 0.872 0.771 0.376
Zn 0.795 0.484 0.770
Zn 0.749 0.710 0.987
Zn 0.865 0.518 0.511
Zn 0.834 0.752 0.638
Zn 0.369 0.019 0.376
Zn 0.288 0.740 0.766
Zn 0.249 0.960 0.988
Zn 0.357 0.763 0.513
Zn 0.334 0.993 0.641
Zn 0.871 0.271 0.376
Zn 0.802 0.983 0.763
Zn 0.749 0.210 0.988
Zn 0.845 0.007 0.511
Sb 0.541 0.356 0.211
Sb 0.042 0.606 0.211
Sb 0.542 0.856 0.211
Sb 0.041 0.106 0.211
Se 0.484 0.577 0.162
Se 0.702 0.435 0.313
Se 0.062 0.364 0.705
Se 0.090 0.126 0.576
Se 0.612 0.643 0.445
Se 0.984 0.827 0.162
Se 0.201 0.686 0.313
Se 0.562 0.619 0.703
Se 0.591 0.382 0.575
Se 0.112 0.889 0.445
Se 0.484 0.077 0.162
Se 0.699 0.935 0.313
Se 0.612 0.139 0.444
Se 0.984 0.327 0.162
Se 0.200 0.185 0.313
Se 0.111 0.393 0.444
S 0.062 0.867 0.702
S 0.091 0.634 0.575
S 0.562 0.111 0.703
S 0.590 0.878 0.576
Cl 0.038 0.098 0.823
Cl 0.012 0.340 0.931
Cl 0.486 0.329 0.045
Cl 0.536 0.348 0.826
Cl 0.511 0.591 0.931
Cl 0.985 0.578 0.045
Cl 0.032 0.607 0.826
Cl 0.011 0.842 0.932
Cl 0.485 0.828 0.045
Cl 0.534 0.856 0.823
Cl 0.512 0.090 0.932
Cl 0.986 0.079 0.045
Zn has 4 Se/S/Cl at 2.30–2.49 Å; Sb has 3 Se at 2.62–2.63 Å.
Volume 23.51 Å³/atom. Energy +0.2 meV/atom.
By those neighbours, the Zn polyhedra share corners with one another and form sheets; the Sb polyhedra share corners with one another and form chains. All the bonds between cations and anions together form sheets.

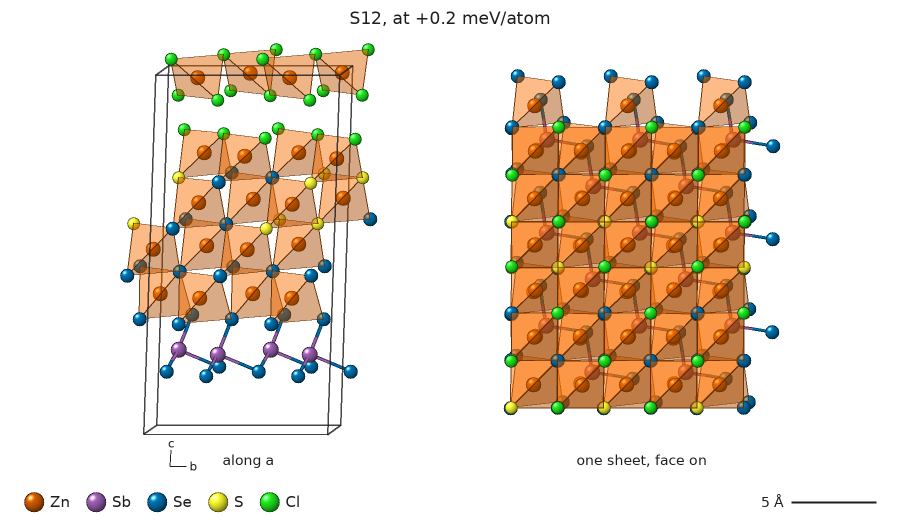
S12, at +0.2 meV/atom, seen along a (left) and as one sheet, face on (right), with its conventional cell outlined. Polyhedra are drawn round Zn.

S13, with 56 atoms in the cell that was calculated:
P1; a 5.525, b 11.050, c 21.631, α 86.8, β 86.8, γ 89.7
Zn 0.813 0.244 0.641
Zn 0.364 0.516 0.378
Zn 0.307 0.228 0.767
Zn 0.249 0.460 0.988
Zn 0.347 0.267 0.507
Zn 0.320 0.502 0.638
Zn 0.869 0.769 0.376
Zn 0.796 0.483 0.770
Zn 0.748 0.710 0.988
Zn 0.871 0.513 0.509
Zn 0.842 0.747 0.639
Zn 0.373 0.021 0.376
Zn 0.289 0.740 0.767
Zn 0.248 0.960 0.989
Zn 0.350 0.758 0.511
Zn 0.326 0.997 0.643
Zn 0.881 0.277 0.378
Zn 0.799 0.982 0.764
Zn 0.748 0.210 0.988
Zn 0.853 0.013 0.509
Sb 0.542 0.355 0.212
Sb 0.041 0.605 0.212
Sb 0.541 0.855 0.211
Sb 0.041 0.106 0.212
Se 0.484 0.576 0.163
Se 0.698 0.437 0.314
Se 0.062 0.364 0.705
Se 0.091 0.130 0.575
Se 0.613 0.638 0.444
Se 0.984 0.827 0.163
Se 0.200 0.682 0.314
Se 0.562 0.618 0.704
Se 0.591 0.381 0.574
Se 0.113 0.889 0.443
Se 0.483 0.077 0.163
Se 0.701 0.935 0.313
Se 0.613 0.144 0.443
Se 0.984 0.327 0.163
Se 0.202 0.187 0.314
Se 0.590 0.878 0.576
S 0.062 0.866 0.703
S 0.090 0.630 0.574
S 0.561 0.113 0.704
S 0.112 0.393 0.444
Cl 0.037 0.098 0.824
Cl 0.011 0.340 0.932
Cl 0.485 0.328 0.045
Cl 0.536 0.348 0.827
Cl 0.510 0.591 0.932
Cl 0.985 0.577 0.045
Cl 0.033 0.606 0.826
Cl 0.010 0.841 0.933
Cl 0.485 0.827 0.046
Cl 0.534 0.856 0.824
Cl 0.511 0.090 0.932
Cl 0.985 0.078 0.046
Zn has 4 Se/S/Cl at 2.30–2.49 Å; Sb has 3 Se at 2.61–2.64 Å.
Volume 23.51 Å³/atom. Energy +0.2 meV/atom.
By those neighbours, the Zn polyhedra share corners with one another and form sheets; the Sb polyhedra share corners with one another and form chains. All the bonds between cations and anions together form sheets.

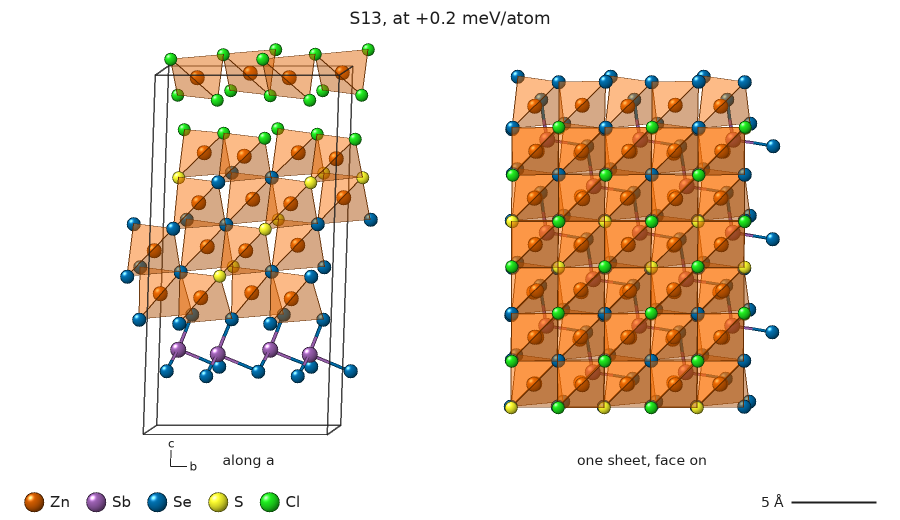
S13, at +0.2 meV/atom, seen along a (left) and as one sheet, face on (right), with its conventional cell outlined. Polyhedra are drawn round Zn.

S14, with 56 atoms in the cell that was calculated:
P1; a 7.796, b 8.749, c 21.969, α 89.5, β 79.8, γ 63.5
Zn 0.499 0.850 0.640
Zn 0.666 0.794 0.375
Zn 0.299 0.620 0.768
Zn 0.297 0.917 0.987
Zn 0.458 0.571 0.513
Zn 0.762 0.333 0.642
Zn 0.913 0.296 0.376
Zn 0.560 0.116 0.764
Zn 0.547 0.418 0.987
Zn 0.714 0.063 0.509
Zn 0.015 0.841 0.642
Zn 0.165 0.795 0.375
Zn 0.813 0.622 0.767
Zn 0.797 0.918 0.987
Zn 0.964 0.561 0.510
Zn 0.256 0.344 0.644
Zn 0.414 0.296 0.376
Zn 0.058 0.119 0.765
Zn 0.048 0.417 0.987
Zn 0.217 0.053 0.512
Sb 0.457 0.875 0.210
Sb 0.707 0.375 0.211
Sb 0.958 0.875 0.210
Sb 0.207 0.375 0.211
Se 0.828 0.682 0.161
Se 0.486 0.716 0.312
Se 0.593 0.607 0.705
Se 0.748 0.556 0.444
Se 0.078 0.182 0.162
Se 0.735 0.215 0.313
Se 0.546 0.328 0.577
Se 0.003 0.054 0.444
Se 0.328 0.682 0.161
Se 0.987 0.715 0.312
Se 0.799 0.828 0.577
Se 0.251 0.556 0.444
Se 0.578 0.182 0.162
Se 0.235 0.218 0.313
Se 0.052 0.323 0.577
Se 0.500 0.053 0.444
S 0.296 0.828 0.577
S 0.848 0.102 0.705
S 0.095 0.608 0.705
S 0.343 0.106 0.705
Cl 0.142 0.884 0.825
Cl 0.456 0.655 0.931
Cl 0.512 0.931 0.044
Cl 0.396 0.378 0.824
Cl 0.706 0.156 0.931
Cl 0.762 0.432 0.044
Cl 0.649 0.884 0.824
Cl 0.957 0.655 0.931
Cl 0.012 0.931 0.044
Cl 0.901 0.381 0.824
Cl 0.206 0.155 0.931
Cl 0.262 0.431 0.044
Zn has 4 Se/S/Cl at 2.30–2.48 Å; Sb has 3 Se at 2.62–2.63 Å.
Volume 23.50 Å³/atom. Energy +0.2 meV/atom.
By those neighbours, the Zn polyhedra share corners with one another and form sheets; the Sb polyhedra share corners with one another and form chains. All the bonds between cations and anions together form sheets.

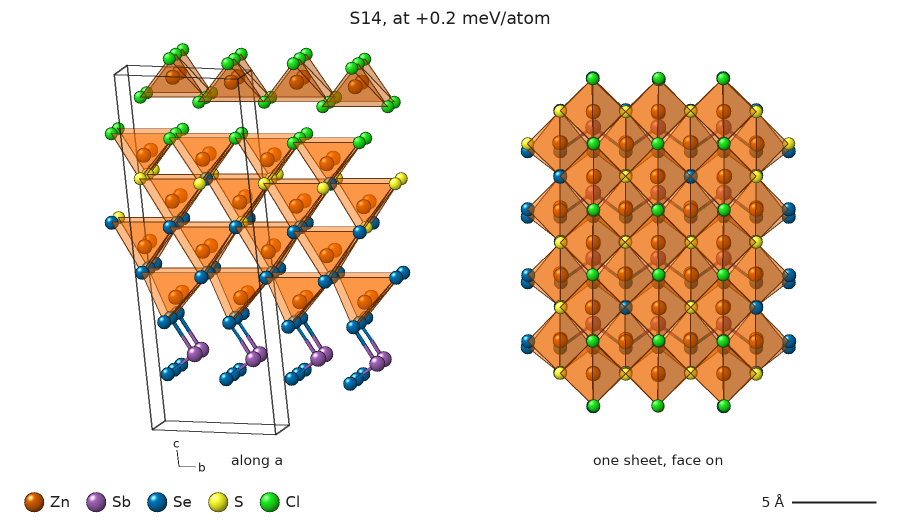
S14, at +0.2 meV/atom, seen along a (left) and as one sheet, face on (right), with its conventional cell outlined. Polyhedra are drawn round Zn.

S15, with 56 atoms in the cell that was calculated:
P1; a 5.526, b 5.526, c 43.238, α 86.8, β 86.8, γ 89.7
Zn 0.915 0.406 0.321
Zn 0.955 0.460 0.687
Zn 0.373 0.391 0.885
Zn 0.834 0.337 0.492
Zn 0.431 0.434 0.257
Zn 0.400 0.905 0.821
Zn 0.457 0.957 0.190
Zn 0.881 0.884 0.382
Zn 0.331 0.836 0.995
Zn 0.936 0.944 0.754
Zn 0.914 0.419 0.821
Zn 0.953 0.460 0.190
Zn 0.384 0.387 0.382
Zn 0.831 0.336 0.995
Zn 0.439 0.440 0.754
Zn 0.403 0.918 0.321
Zn 0.453 0.957 0.687
Zn 0.886 0.878 0.885
Zn 0.334 0.837 0.492
Zn 0.946 0.949 0.257
Sb 0.125 0.129 0.604
Sb 0.624 0.628 0.107
Sb 0.125 0.128 0.107
Sb 0.625 0.629 0.604
Se 0.068 0.572 0.579
Se 0.284 0.288 0.655
Se 0.172 0.177 0.788
Se 0.194 0.699 0.721
Se 0.567 0.071 0.083
Se 0.784 0.787 0.158
Se 0.674 0.677 0.289
Se 0.696 0.198 0.224
Se 0.067 0.571 0.083
Se 0.283 0.286 0.158
Se 0.195 0.699 0.224
Se 0.568 0.072 0.579
Se 0.783 0.788 0.655
Se 0.643 0.148 0.853
Se 0.672 0.677 0.788
Se 0.695 0.199 0.720
S 0.143 0.648 0.853
S 0.646 0.149 0.352
S 0.146 0.649 0.352
S 0.174 0.177 0.290
Cl 0.116 0.121 0.914
Cl 0.093 0.598 0.967
Cl 0.070 0.073 0.521
Cl 0.620 0.623 0.411
Cl 0.596 0.099 0.464
Cl 0.568 0.573 0.024
Cl 0.120 0.123 0.410
Cl 0.096 0.599 0.464
Cl 0.068 0.073 0.024
Cl 0.616 0.622 0.914
Cl 0.593 0.098 0.967
Cl 0.571 0.573 0.521
Zn has 4 Se/S/Cl at 2.30–2.48 Å; Sb has 3 Se at 2.62–2.63 Å.
Volume 23.51 Å³/atom. Energy +0.2 meV/atom.
By those neighbours, the Zn polyhedra share corners with one another and form sheets; the Sb polyhedra share corners with one another and form chains. All the bonds between cations and anions together form sheets.

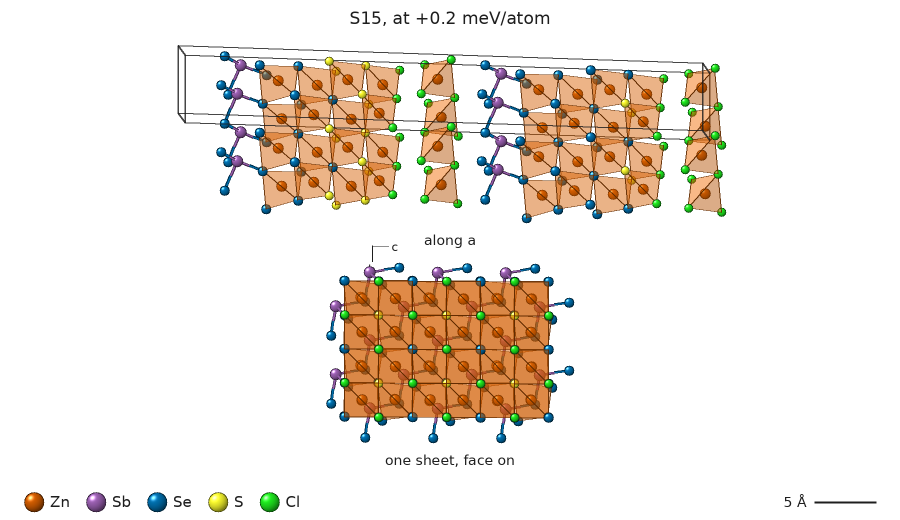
S15, at +0.2 meV/atom, seen along a (above) and as one sheet, face on (below), with its conventional cell outlined. Polyhedra are drawn round Zn.

S16, with 56 atoms in the cell that was calculated:
P1; a 5.524, b 11.050, c 21.678, α 85.9, β 85.9, γ 89.7
Zn 0.533 0.010 0.639
Zn 0.611 0.556 0.378
Zn 0.011 0.993 0.767
Zn 0.936 0.718 0.988
Zn 0.082 0.533 0.507
Zn 0.034 0.267 0.639
Zn 0.120 0.809 0.376
Zn 0.497 0.248 0.770
Zn 0.436 0.968 0.988
Zn 0.579 0.788 0.511
Zn 0.543 0.522 0.641
Zn 0.618 0.061 0.376
Zn 0.988 0.507 0.767
Zn 0.936 0.218 0.988
Zn 0.057 0.030 0.511
Zn 0.026 0.771 0.640
Zn 0.127 0.314 0.378
Zn 0.497 0.750 0.764
Zn 0.436 0.468 0.988
Zn 0.561 0.289 0.507
Sb 0.033 0.017 0.211
Sb 0.533 0.267 0.211
Sb 0.032 0.517 0.212
Sb 0.533 0.766 0.212
Se 0.115 0.308 0.163
Se 0.825 0.410 0.314
Se 0.765 0.129 0.705
Se 0.845 0.672 0.443
Se 0.614 0.557 0.163
Se 0.322 0.660 0.313
Se 0.266 0.386 0.705
Se 0.302 0.149 0.574
Se 0.344 0.923 0.444
Se 0.115 0.808 0.163
Se 0.823 0.912 0.313
Se 0.802 0.403 0.573
Se 0.846 0.174 0.443
Se 0.614 0.058 0.163
Se 0.321 0.164 0.313
Se 0.301 0.654 0.575
S 0.801 0.900 0.576
S 0.766 0.638 0.704
S 0.266 0.881 0.702
S 0.345 0.423 0.443
Cl 0.230 0.621 0.824
Cl 0.202 0.851 0.932
Cl 0.171 0.585 0.046
Cl 0.734 0.862 0.823
Cl 0.702 0.101 0.932
Cl 0.671 0.836 0.046
Cl 0.234 0.111 0.827
Cl 0.201 0.352 0.932
Cl 0.171 0.087 0.045
Cl 0.730 0.371 0.826
Cl 0.701 0.602 0.932
Cl 0.671 0.336 0.045
Zn has 4 Se/S/Cl at 2.30–2.49 Å; Sb has 3 Se at 2.62–2.64 Å.
Volume 23.51 Å³/atom. Energy +0.3 meV/atom.
By those neighbours, the Zn polyhedra share corners with one another and form sheets; the Sb polyhedra share corners with one another and form chains. All the bonds between cations and anions together form sheets.

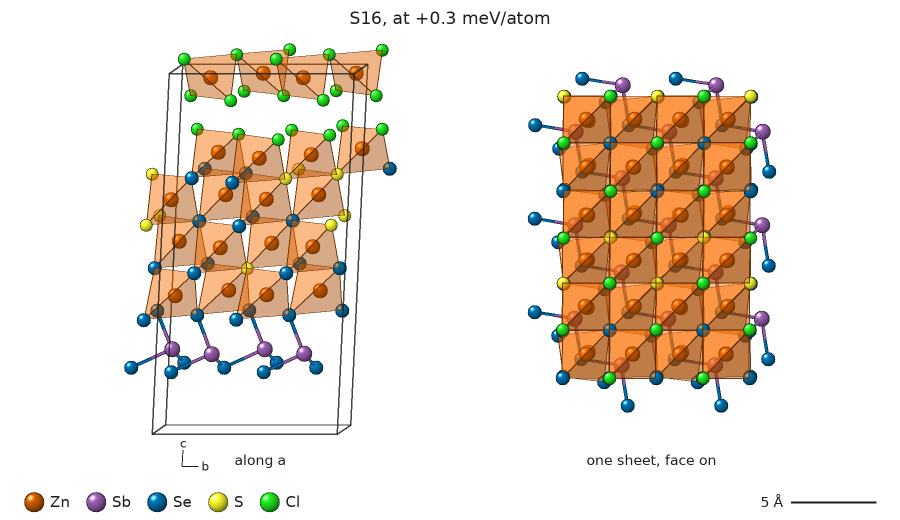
S16, at +0.3 meV/atom, seen along a (left) and as one sheet, face on (right), with its conventional cell outlined. Polyhedra are drawn round Zn.

S17, with 56 atoms in the cell that was calculated:
P1; a 3.917, b 15.594, c 22.982, α 109.8, β 94.3, γ 90.0
Zn 0.314 0.174 0.357
Zn 0.408 0.311 0.623
Zn 0.759 0.996 0.230
Zn 0.163 0.007 0.011
Zn 0.873 0.118 0.485
Zn 0.316 0.935 0.360
Zn 0.408 0.062 0.622
Zn 0.760 0.737 0.232
Zn 0.164 0.756 0.013
Zn 0.875 0.869 0.490
Zn 0.313 0.678 0.355
Zn 0.410 0.812 0.624
Zn 0.760 0.491 0.234
Zn 0.163 0.506 0.012
Zn 0.875 0.620 0.489
Zn 0.314 0.427 0.356
Zn 0.408 0.562 0.624
Zn 0.761 0.243 0.236
Zn 0.163 0.256 0.012
Zn 0.874 0.370 0.489
Sb 0.249 0.269 0.788
Sb 0.249 0.020 0.788
Sb 0.248 0.770 0.789
Sb 0.249 0.519 0.788
Se 0.633 0.419 0.838
Se 0.567 0.218 0.686
Se 0.888 0.276 0.554
Se 0.634 0.169 0.837
Se 0.566 0.969 0.686
Se 0.786 0.898 0.293
Se 0.344 0.837 0.422
Se 0.888 0.029 0.554
Se 0.634 0.919 0.837
Se 0.566 0.718 0.687
Se 0.344 0.586 0.422
Se 0.890 0.778 0.556
Se 0.634 0.668 0.837
Se 0.566 0.467 0.686
Se 0.344 0.335 0.422
Se 0.889 0.528 0.556
S 0.787 0.147 0.296
S 0.345 0.088 0.423
S 0.786 0.646 0.294
S 0.787 0.397 0.295
Cl 0.233 0.967 0.172
Cl 0.687 0.036 0.067
Cl 0.136 0.352 0.955
Cl 0.234 0.708 0.173
Cl 0.688 0.785 0.069
Cl 0.136 0.103 0.954
Cl 0.234 0.462 0.176
Cl 0.687 0.533 0.068
Cl 0.137 0.852 0.955
Cl 0.236 0.213 0.178
Cl 0.688 0.283 0.069
Cl 0.136 0.603 0.955
Zn has 4 Se/S/Cl at 2.30–2.49 Å; Sb has 3 Se at 2.62–2.64 Å.
Volume 23.50 Å³/atom. Energy +0.3 meV/atom.
By those neighbours, the Zn polyhedra share corners with one another and form sheets; the Sb polyhedra share corners with one another and form chains. All the bonds between cations and anions together form sheets.

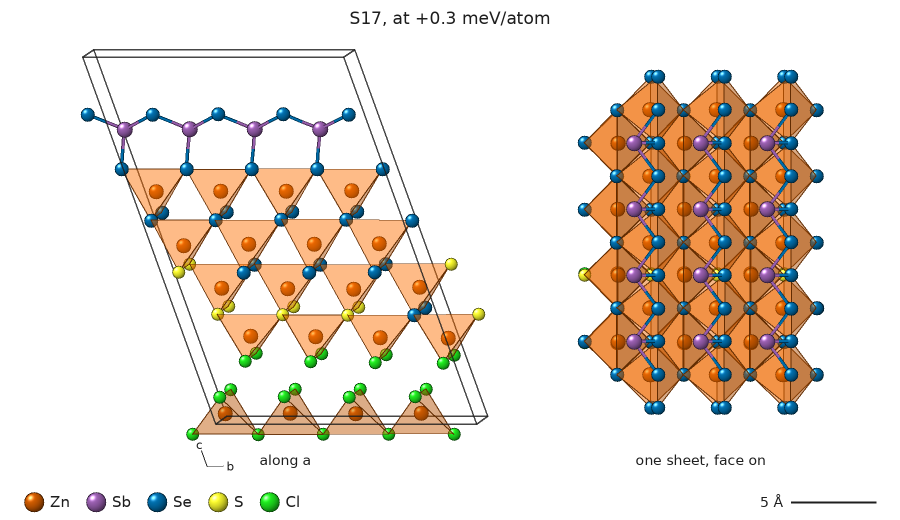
S17, at +0.3 meV/atom, seen along a (left) and as one sheet, face on (right), with its conventional cell outlined. Polyhedra are drawn round Zn.

S18, with 56 atoms in the cell that was calculated:
P1; a 5.525, b 11.049, c 21.630, α 86.8, β 86.8, γ 89.7
Zn 0.875 0.198 0.643
Zn 0.950 0.227 0.382
Zn 0.373 0.178 0.771
Zn 0.817 0.160 0.992
Zn 0.421 0.220 0.513
Zn 0.404 0.444 0.642
Zn 0.427 0.465 0.383
Zn 0.868 0.433 0.775
Zn 0.317 0.410 0.992
Zn 0.921 0.454 0.513
Zn 0.903 0.701 0.645
Zn 0.938 0.718 0.380
Zn 0.355 0.689 0.771
Zn 0.817 0.660 0.992
Zn 0.425 0.712 0.513
Zn 0.391 0.949 0.647
Zn 0.442 0.973 0.380
Zn 0.866 0.935 0.768
Zn 0.317 0.910 0.993
Zn 0.923 0.964 0.513
Sb 0.109 0.056 0.216
Sb 0.610 0.306 0.216
Sb 0.108 0.555 0.216
Sb 0.609 0.806 0.216
Se 0.052 0.277 0.167
Se 0.270 0.137 0.317
Se 0.129 0.313 0.708
Se 0.158 0.083 0.579
Se 0.551 0.527 0.167
Se 0.764 0.387 0.319
Se 0.629 0.567 0.709
Se 0.680 0.587 0.448
Se 0.051 0.777 0.167
Se 0.269 0.632 0.318
Se 0.157 0.577 0.578
Se 0.180 0.841 0.447
Se 0.551 0.027 0.167
Se 0.769 0.884 0.317
Se 0.658 0.831 0.580
Se 0.681 0.096 0.448
S 0.180 0.341 0.449
S 0.658 0.329 0.578
S 0.129 0.819 0.708
S 0.629 0.065 0.708
Cl 0.104 0.049 0.828
Cl 0.080 0.290 0.936
Cl 0.053 0.028 0.050
Cl 0.605 0.298 0.831
Cl 0.579 0.541 0.936
Cl 0.554 0.278 0.049
Cl 0.101 0.557 0.831
Cl 0.078 0.792 0.937
Cl 0.053 0.528 0.049
Cl 0.601 0.807 0.828
Cl 0.579 0.040 0.937
Cl 0.553 0.777 0.050
Zn has 4 Se/S/Cl at 2.30–2.49 Å; Sb has 3 Se at 2.61–2.64 Å.
Volume 23.50 Å³/atom. Energy +0.3 meV/atom.

S19, with 56 atoms in the cell that was calculated:
P1; a 5.525, b 11.051, c 21.632, α 86.8, β 86.8, γ 89.7
Zn 0.908 0.198 0.640
Zn 0.954 0.229 0.377
Zn 0.394 0.186 0.767
Zn 0.833 0.167 0.988
Zn 0.429 0.216 0.512
Zn 0.403 0.459 0.639
Zn 0.457 0.478 0.377
Zn 0.879 0.440 0.770
Zn 0.334 0.417 0.988
Zn 0.946 0.474 0.512
Zn 0.924 0.706 0.640
Zn 0.955 0.729 0.377
Zn 0.373 0.699 0.767
Zn 0.833 0.667 0.988
Zn 0.434 0.717 0.512
Zn 0.403 0.958 0.642
Zn 0.457 0.978 0.377
Zn 0.881 0.941 0.764
Zn 0.333 0.917 0.989
Zn 0.946 0.974 0.512
Sb 0.126 0.064 0.212
Sb 0.626 0.314 0.212
Sb 0.126 0.564 0.212
Sb 0.626 0.814 0.212
Se 0.068 0.285 0.163
Se 0.284 0.143 0.314
Se 0.146 0.321 0.705
Se 0.196 0.349 0.445
Se 0.568 0.535 0.163
Se 0.785 0.393 0.313
Se 0.645 0.576 0.705
Se 0.674 0.337 0.576
Se 0.697 0.599 0.445
Se 0.069 0.785 0.163
Se 0.285 0.643 0.314
Se 0.196 0.849 0.445
Se 0.569 0.035 0.163
Se 0.785 0.893 0.313
Se 0.674 0.839 0.577
Se 0.696 0.099 0.445
S 0.174 0.086 0.577
S 0.145 0.826 0.703
S 0.175 0.589 0.576
S 0.646 0.071 0.703
Cl 0.121 0.056 0.823
Cl 0.096 0.298 0.932
Cl 0.070 0.036 0.046
Cl 0.620 0.306 0.827
Cl 0.595 0.549 0.932
Cl 0.570 0.286 0.045
Cl 0.117 0.564 0.826
Cl 0.095 0.799 0.933
Cl 0.070 0.535 0.045
Cl 0.617 0.814 0.824
Cl 0.596 0.048 0.933
Cl 0.570 0.785 0.046
Zn has 4 Se/S/Cl at 2.30–2.48 Å; Sb has 3 Se at 2.62–2.63 Å.
Volume 23.51 Å³/atom. Energy +0.3 meV/atom.

S20, with 56 atoms in the cell that was calculated:
P1; a 5.525, b 11.051, c 21.622, α 86.8, β 86.8, γ 89.7
Zn 0.916 0.710 0.641
Zn 0.947 0.726 0.378
Zn 0.375 0.696 0.767
Zn 0.834 0.668 0.988
Zn 0.449 0.717 0.507
Zn 0.394 0.956 0.639
Zn 0.455 0.978 0.376
Zn 0.885 0.939 0.767
Zn 0.334 0.918 0.988
Zn 0.946 0.975 0.511
Zn 0.923 0.206 0.639
Zn 0.955 0.231 0.376
Zn 0.377 0.195 0.767
Zn 0.834 0.168 0.988
Zn 0.430 0.216 0.511
Zn 0.401 0.452 0.641
Zn 0.462 0.483 0.378
Zn 0.887 0.438 0.767
Zn 0.334 0.418 0.988
Zn 0.928 0.475 0.507
Sb 0.125 0.564 0.212
Sb 0.624 0.814 0.212
Sb 0.124 0.064 0.212
Sb 0.624 0.314 0.212
Se 0.067 0.785 0.163
Se 0.281 0.644 0.315
Se 0.174 0.589 0.574
Se 0.195 0.849 0.444
Se 0.567 0.535 0.163
Se 0.784 0.891 0.314
Se 0.645 0.574 0.705
Se 0.673 0.840 0.575
Se 0.067 0.285 0.163
Se 0.283 0.143 0.313
Se 0.197 0.351 0.444
Se 0.567 0.035 0.163
Se 0.785 0.395 0.313
Se 0.645 0.074 0.703
Se 0.674 0.337 0.575
Se 0.696 0.099 0.444
S 0.145 0.826 0.705
S 0.696 0.600 0.443
S 0.144 0.322 0.705
S 0.173 0.088 0.576
Cl 0.119 0.561 0.825
Cl 0.096 0.799 0.932
Cl 0.070 0.536 0.046
Cl 0.618 0.811 0.826
Cl 0.596 0.549 0.932
Cl 0.570 0.786 0.046
Cl 0.118 0.061 0.825
Cl 0.096 0.299 0.932
Cl 0.070 0.036 0.046
Cl 0.619 0.310 0.826
Cl 0.596 0.049 0.932
Cl 0.570 0.286 0.046
Zn has 4 Se/S/Cl at 2.30–2.49 Å; Sb has 3 Se at 2.61–2.64 Å.
Volume 23.50 Å³/atom. Energy +0.3 meV/atom.

S318, with 28 atoms in the cell that was calculated:
P1; a 3.901, b 6.390, c 27.924, α 91.7, β 94.0, γ 90.0
Zn 0.044 0.768 0.516
Zn 0.689 0.430 0.810
Zn 0.127 0.442 0.684
Zn 0.732 0.928 0.896
Zn 0.252 0.448 0.935
Zn 0.289 0.970 0.010
Zn 0.444 0.227 0.316
Zn 0.487 0.725 0.402
Zn 0.007 0.244 0.441
Zn 0.882 0.243 0.191
Sb 0.637 0.986 0.705
Sb 0.391 0.784 0.209
Se 0.167 0.315 0.765
Se 0.607 0.277 0.644
Se 0.731 0.309 0.893
Se 0.112 0.799 0.655
Se 0.922 0.109 0.272
Se 0.866 0.595 0.159
Se 0.486 0.106 0.399
Se 0.361 0.083 0.150
S 0.251 0.815 0.934
S 0.006 0.612 0.440
Cl 0.562 0.656 0.552
Cl 0.692 0.797 0.818
Cl 0.045 0.126 0.518
Cl 0.807 0.861 0.046
Cl 0.449 0.594 0.324
Cl 0.291 0.329 0.012
Zn has 4 Se/S/Cl at 2.29–2.47 Å; Sb has 3 Se at 2.56–2.66 Å.
Volume 24.79 Å³/atom. Energy +3.1 meV/atom.
By those neighbours, the Zn polyhedra share corners with one another and form sheets; the Sb polyhedra share corners with one another and form chains. All the bonds between cations and anions together form sheets.

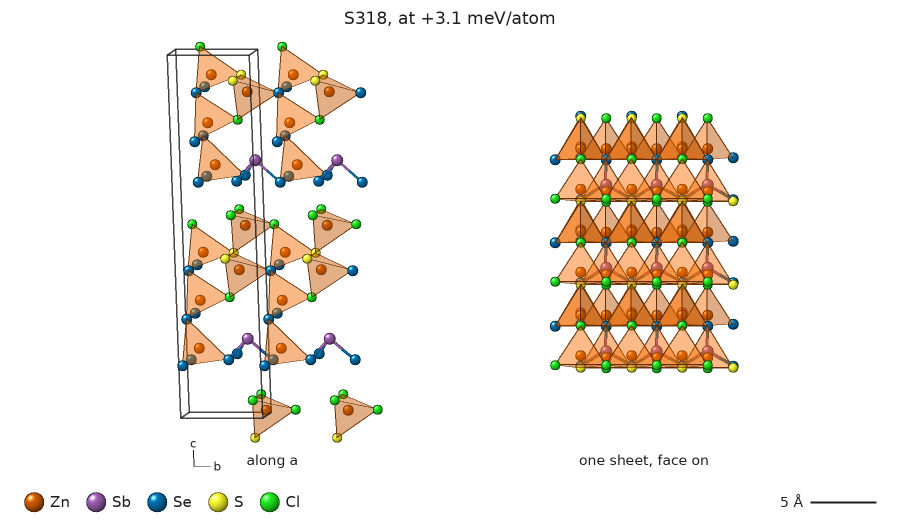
S318, at +3.1 meV/atom, seen along a (left) and as one sheet, face on (right), with its conventional cell outlined. Polyhedra are drawn round Zn.

S352, with 14 atoms in the cell that was calculated:
P1; a 3.892, b 6.393, c 14.299, α 98.3, β 97.8, γ 90.0
Zn 0.539 0.157 0.035
Zn 0.839 0.544 0.636
Zn 0.215 0.433 0.387
Zn 0.925 0.112 0.808
Zn 0.464 0.624 0.885
Sb 0.735 0.908 0.427
Se 0.296 0.626 0.549
Se 0.676 0.568 0.308
Se 0.922 0.729 0.801
Se 0.185 0.054 0.326
S 0.463 0.256 0.884
Cl 0.076 0.294 0.109
Cl 0.846 0.184 0.654
Cl 0.541 0.801 0.040
Zn has 4 Se/S/Cl at 2.29–2.47 Å; Sb has 3 Se at 2.55–2.66 Å.
Volume 24.91 Å³/atom. Energy +4.3 meV/atom.
By those neighbours, the Zn polyhedra share corners with one another and form sheets; the Sb polyhedra share corners with one another and form chains. All the bonds between cations and anions together form sheets.

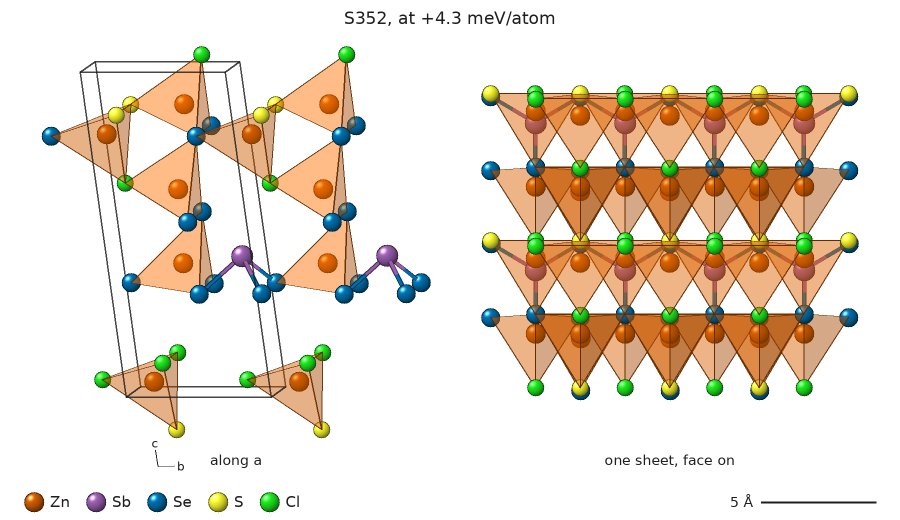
S352, at +4.3 meV/atom, seen along a (left) and as one sheet, face on (right), with its conventional cell outlined. Polyhedra are drawn round Zn.

S390, with 14 atoms in the cell that was calculated:
Cm; a 28.355, b 3.900, c 6.392, α 90.0, β 96.9, γ 90.0
Zn 2a 0.915 0.500 0.776
Zn 2a 0.613 0.500 0.395
Zn 2a 0.736 0.000 0.427
Zn 2a 0.528 0.500 0.864
Zn 2a 0.989 0.500 0.328
Sb 2a 0.718 0.500 0.879
Se 2a 0.656 0.000 0.530
Se 2a 0.767 0.000 0.088
Se 2a 0.531 0.500 0.483
Se 2a 0.776 0.500 0.604
S 2a 0.991 0.500 0.962
Cl 2a 0.879 0.000 0.871
Cl 2a 0.605 0.500 0.025
Cl 2a 0.913 0.500 0.416
Zn has 4 Se/S/Cl at 2.29–2.47 Å; Sb has 3 Se at 2.56–2.66 Å.
Volume 25.06 Å³/atom. Energy +5.2 meV/atom.
By those neighbours, the Zn polyhedra share corners with one another and form sheets; the Sb polyhedra share corners with one another and form chains. All the bonds between cations and anions together form sheets.

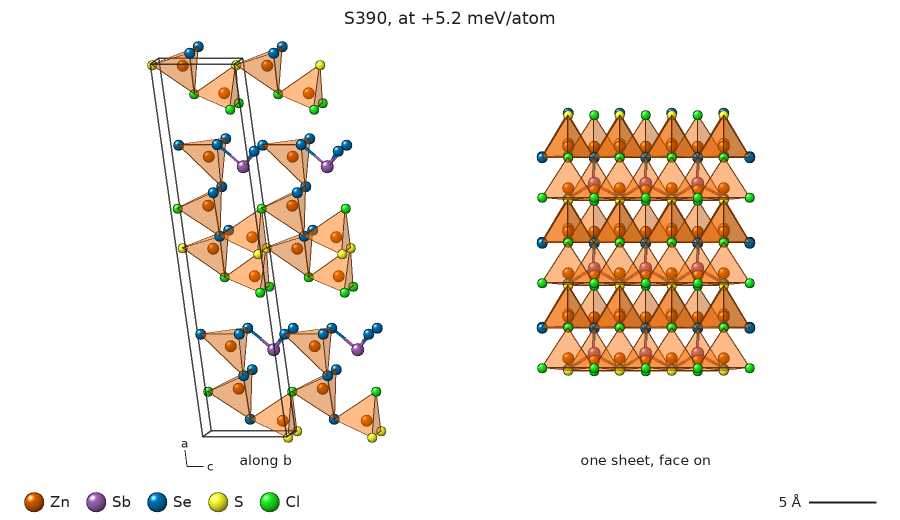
S390, at +5.2 meV/atom, seen along b (left) and as one sheet, face on (right), with its conventional cell outlined. Polyhedra are drawn round Zn.

The lowest state's formation energy from the elements is -0.913 eV per atom. It lies at +37.9 meV/atom against the lowest mixture of the competing phases that were tried. At 0 K in this potential, Zn5SbSe4SCl3 is unstable against decomposition into ZnS, Sb2Se3, ZnSe and ZnCl2. In this potential, at 100, 200, 300, 450 and 600 K Zn5SbSe4SCl3 is unstable, and would split into Sb2Se3, ZnCl2, ZnS and ZnSe; at 750 and 900 K it is unstable, and would split into ZnS, ZnSe and SbCl3 gas.
